# Inelastic neutron scattering: Ba5Eu2Se4O16, polymorph S2

The nominal charges in Ba5Eu2Se4O16 are Ba +2, Eu +3, Se +4 and O -2.

The phonons here are calculated in the learned interatomic potential that was used for the structure search.

A neutron that creates a phonon loses that phonon's energy, so the scattering at each momentum transfer Q maps the spectrum. For one mode of angular frequency ω and eigenvector e, the strength is |Σ b·exp(−Q·U·Q/2)·(Q·e)/√m|²·(n + 1)·ħ/(2ω). Σ runs over the primitive cell's N atoms, b is the natural element's coherent scattering length in pymatgen's table, U the atom's mean square displacement, m its mass and n the mode's occupation. The dynamical matrix is taken at Q with the atoms' positions in its phases, so e already holds the phase factor through which the atoms interfere. S(Q, E) is the sum of the strengths in an energy bin, averaged over the directions of Q, and divided by N and by the bin's width. Modes under 0.1 THz are left out.

## Polymorph S2

The phonons are the learned potential's, from a supercell of 2268 atoms. In each of 40 shells of Q, 0.25 1/Å thick, 100 vectors were drawn at random. The table gives S(Q, E) in thousandths of fm² per meV and atom, averaged over ranges of Q in 1/Å. Empty rows are skipped. Below the optical modes the scattering comes from few of the vectors, and is the least sure. Warming fills the low modes, but its thermal factor also weakens every one-phonon line, so the warm spectrum can lie under the cold one at high energies.

| Energy (meV) | 20 K, Q 0 to 2 | 20 K, Q 2 to 4 | 20 K, Q 4 to 6 | 20 K, Q 6 to 8 | 20 K, Q 8 to 10 | 300 K, Q 2 to 10 |
| --- | --- | --- | --- | --- | --- | --- |
| 0.0 to 2.6 | 0.4 | 2.6 | 12.4 | 34.2 | 34.0 | 129.1 |
| 2.6 to 5.3 | 1.6 | 21.0 | 60.8 | 104.7 | 147.0 | 296.7 |
| 5.3 to 7.9 | 3.4 | 35.1 | 100.8 | 166.3 | 249.8 | 345.3 |
| 7.9 to 10.5 | 3.6 | 34.4 | 96.2 | 158.9 | 245.4 | 257.5 |
| 10.5 to 13.1 | 4.2 | 31.2 | 91.1 | 148.3 | 236.4 | 199.0 |
| 13.1 to 15.8 | 4.9 | 34.4 | 98.4 | 157.2 | 235.9 | 178.9 |
| 15.8 to 18.4 | 4.5 | 31.2 | 85.3 | 142.3 | 207.8 | 137.1 |
| 18.4 to 21.0 | 4.1 | 28.9 | 75.7 | 131.2 | 191.4 | 112.8 |
| 21.0 to 23.6 | 2.7 | 22.6 | 58.8 | 99.8 | 144.3 | 78.9 |
| 23.6 to 26.3 | 2.7 | 23.0 | 61.3 | 104.2 | 143.5 | 75.4 |
| 26.3 to 28.9 | 2.3 | 18.8 | 47.6 | 84.0 | 119.5 | 61.0 |
| 28.9 to 31.5 | 1.9 | 14.1 | 35.5 | 65.0 | 90.7 | 44.1 |
| 31.5 to 34.1 | 0.8 | 6.7 | 15.2 | 26.6 | 40.2 | 18.3 |
| 34.1 to 36.8 | 0.6 | 4.0 | 8.9 | 17.4 | 24.4 | 11.0 |
| 36.8 to 39.4 | 0.6 | 3.8 | 9.9 | 17.5 | 25.5 | 11.4 |
| 39.4 to 42.0 | 0.5 | 2.8 | 7.3 | 12.0 | 16.9 | 7.7 |
| 42.0 to 44.6 | 0.3 | 1.4 | 4.4 | 7.1 | 10.4 | 4.4 |
| 44.6 to 47.3 | 1.4 | 8.6 | 22.4 | 39.4 | 55.9 | 21.0 |
| 47.3 to 49.9 | 3.5 | 20.3 | 52.1 | 91.0 | 130.7 | 47.8 |
| 49.9 to 52.5 | 1.1 | 5.7 | 15.4 | 26.8 | 39.2 | 14.9 |
| 52.5 to 55.1 | 0.1 | 0.4 | 0.8 | 1.3 | 2.3 | 0.9 |
| 55.1 to 57.8 | 1.8 | 10.4 | 27.1 | 47.5 | 68.4 | 23.8 |
| 57.8 to 60.4 | 0.1 | 0.6 | 1.3 | 2.4 | 3.5 | 1.3 |
| 60.4 to 63.0 | 0.1 | 0.6 | 1.3 | 2.1 | 3.7 | 1.4 |
| 63.0 to 65.6 | 0.2 | 1.0 | 2.2 | 4.4 | 6.4 | 2.7 |
| 65.6 to 68.3 | 0.2 | 0.9 | 2.4 | 5.0 | 6.8 | 2.9 |
| 68.3 to 70.9 | 0.2 | 1.6 | 3.6 | 6.1 | 9.2 | 3.9 |
| 70.9 to 73.5 | 0.2 | 0.9 | 2.8 | 4.4 | 5.9 | 2.7 |
| 86.6 to 89.3 | 0.2 | 1.9 | 4.2 | 7.7 | 12.6 | 4.1 |
| 89.3 to 91.9 | 0.3 | 2.5 | 5.5 | 10.5 | 15.0 | 5.3 |
| 91.9 to 94.5 | 0.6 | 4.9 | 10.8 | 19.5 | 28.1 | 9.9 |
| 94.5 to 97.1 | 0.6 | 5.5 | 11.3 | 22.2 | 31.1 | 10.7 |
| 97.1 to 99.8 | 0.2 | 1.4 | 3.3 | 6.4 | 8.3 | 3.0 |
| 99.8 to 102.4 | 0.1 | 0.6 | 1.4 | 2.9 | 4.4 | 1.4 |
| 102.4 to 105.0 | 1.3 | 5.4 | 12.2 | 25.1 | 34.5 | 11.5 |
| 105.0 to 107.6 | 0.1 | 0.7 | 1.6 | 2.9 | 4.2 | 1.4 |

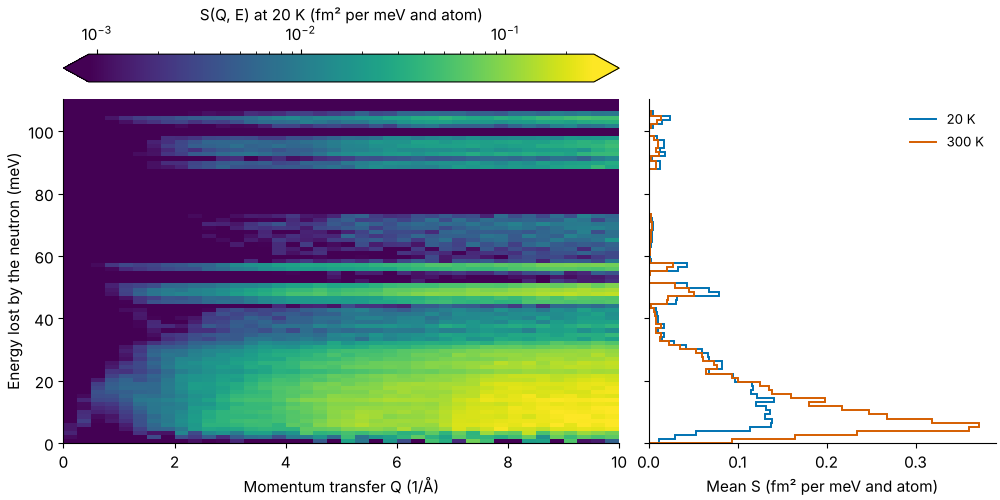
The coherent one-phonon scattering by a powder of S2 at 20 K (left, on a logarithmic scale), and its mean over Q from 2 to 10 1/Å at two temperatures (right). The speckle comes from sampling 100 vectors in each shell of Q.

These are the peaks of the mean spectrum at 20 K. A peak is a bin, 1.31 meV wide, that stands over three combined standard errors above the dip between it and any higher one. The search starts after the first bin that lies wholly above 0.1 THz, and at most the ten highest are listed.

| Energy (meV) | THz | S (fm² per meV and atom) | Standard error of S over ten batches of directions |
| --- | --- | --- | --- |
| 7.2 | 1.75 | 0.1387 | ±0.0019 |
| 13.8 | 3.33 | 0.1405 | ±0.0017 |
| 25.6 | 6.19 | 0.0830 | ±0.0011 |
| 37.4 | 9.05 | 0.0172 | ±0.0005 |
| 47.9 | 11.59 | 0.0794 | ±0.0010 |
| 57.1 | 13.81 | 0.0436 | ±0.0006 |
| 88.6 | 21.43 | 0.0132 | ±0.0003 |
| 92.5 | 22.38 | 0.0186 | ±0.0003 |
| 95.2 | 23.01 | 0.0177 | ±0.0003 |
| 104.4 | 25.24 | 0.0236 | ±0.0004 |

## Limits

As a test, six supercells were drawn from the harmonic phonons' own distribution of displacements, with zero-point motion. This is the rms force that the harmonic constants miss in them, as a share of the whole, at the first of 100, 300 and 600 K where it passes 40%. The test's supercell is smaller than the phonons', and has harmonic constants of its own. A large share need not shift an element's mean frequency much.

| T (K) | All atoms of S2 | O | Se | Ba | Eu |
| --- | --- | --- | --- | --- | --- |
| 600 | 40% | 43% | 35% | 45% | 28% |

The bars cover the sampling alone. Incoherent scattering, absorption, scattering by several phonons and the modes' widths are left out, as is which Q and E an instrument can reach. In S2 40% of the rms force at 600 K isn't harmonic, so its values at that temperature and above are rough. No separate long-range electric term is added to the phonons, so the splitting of longitudinal from transverse optical modes is missing at Γ and rough near it. Neutrons are strongly absorbed by natural Eu, and that absorption is left out. The potential has no spins, and magnetic scattering is left out. The scattering length of Eu is complex and depends on energy, and one real number is used for it.
